# Polymorphs under pressure: NaTi3Al3Br4Cl18, polymorph F1

DFT here is VASP in r²SCAN+rVV10.

The nominal charges in NaTi3Al3Br4Cl18 are Na +1, Ti +4, Al +3, Br -1 and Cl -1.

## The polymorphs of NaTi3Al3Br4Cl18 under pressure

Pressure favours the denser polymorph, since its free energy rises at a rate equal to its volume. All are counted from F1, which has the lowest free energy at 300 K among those calculated in DFT, though it need not have the lowest static energy. To first order, one that lies ΔF above it and differs in volume by ΔV overtakes it at P = −ΔF/ΔV, where one GPa times one Å³ is 6.2415 meV. The static energy ΔE gives a second estimate, without vibrations or the orderings' entropy.

No new runs are needed for this. A static energy is that of the polymorph's lowest state, as it was relaxed for the ranking in r²SCAN+rVV10, with no spin–orbit coupling, and a volume is the mean over its states by their shares at 300 K. The free energies are those of the polymorphs' ranking, which adds the learned potential's harmonic vibrations and the orderings' entropy to DFT's energies. A relaxation settles a volume only roughly, so a ΔV within a chosen 0.5%, here 0.15 Å³/atom, is taken to leave the crossing unresolved.

| polymorph | volume (Å³/atom) | ΔV (Å³/atom) | ΔF at 300 K (meV/atom) | static ΔE (meV/atom) | crossing at 300 K (GPa) | static crossing (GPa) |
| --- | --- | --- | --- | --- | --- | --- |
| F1 | 30.076 | 0.000 | 0.00 | 0.00 | — | — |
| F3 | 30.219 | +0.143 | +0.36 | +0.80 | unresolved | unresolved |
| F2 | 29.980 | -0.096 | +1.24 | +0.10 | unresolved | unresolved |
| S424 | 29.740 | -0.336 | +4.69 | +1.31 | above 1.6 | 0.62 |
| S370 | 29.829 | -0.247 | +4.86 | +1.58 | above 1.6 | 1.02 |
| S434 | 30.213 | +0.137 | +5.52 | +2.09 | unresolved | unresolved |
| S532 | 29.830 | -0.246 | +5.93 | +1.44 | above 1.6 | 0.94 |
| S338 | 30.268 | +0.192 | +6.75 | +1.70 | none | none |
| S348 | 29.143 | -0.933 | +9.36 | +1.19 | above 1.6 | 0.20 |

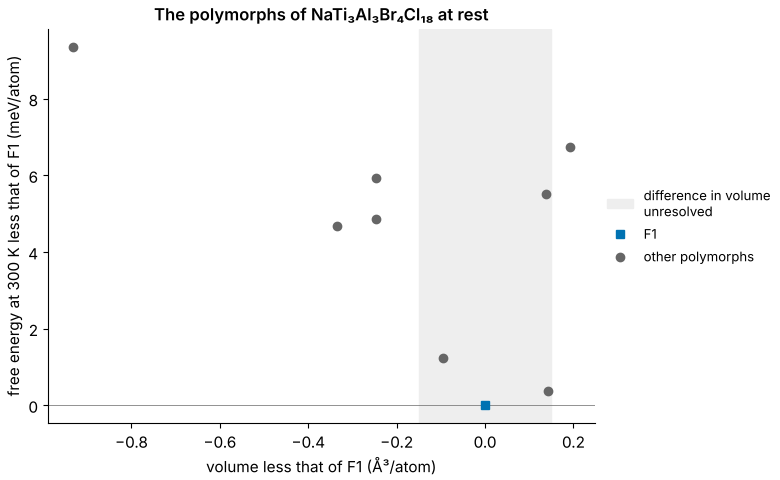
Each polymorph's free energy at 300 K against its static volume, both counted from those of F1. Pressure favours the points to the left.

First order neglects that two polymorphs may compress differently, so it holds only at a pressure that is small beside the bulk modulus. That of F1's main ordering is 7.9 GPa, and the order is followed to a fifth of it, 1.6 GPa. No polymorph that is more than 0.5% denser overtakes F1 at 300 K up to 1.6 GPa. Allowing for a volume that is up to 0.15 Å³/atom smaller than calculated, F2, S424 and S348 might overtake F1 below 1.6 GPa.

### How far to trust it

The thermal terms are the learned potential's and harmonic, which is poor for a polymorph with soft modes, and nothing here measures their error. The volumes are static ones at rest, so thermal expansion is left out. Only polymorphs that were calculated in DFT are compared, so a denser one that is high at rest would be missed, and so would decomposition into other compounds.
